# Polymorphs under pressure: V2CrGeF20, polymorph S492

DFT here is VASP in r²SCAN+rVV10.

The nominal charges in V2CrGeF20 are V +5, Cr +6, Ge +4 and F -1.

## The polymorphs of V2CrGeF20 under pressure

Pressure favours the denser polymorph, since its free energy rises at a rate equal to its volume. All are counted from S492, which has the lowest free energy at 300 K among those calculated in DFT, though it need not have the lowest static energy. To first order, one that lies ΔF above it and differs in volume by ΔV overtakes it at P = −ΔF/ΔV, where one GPa times one Å³ is 6.2415 meV. The static energy ΔE gives a second estimate, without vibrations or the orderings' entropy.

No new runs are needed for this. A static energy is that of the polymorph's lowest state, as it was relaxed for the ranking in r²SCAN+rVV10 without a U and with spins started parallel in those that keep moments, with no spin–orbit coupling, and a volume is the mean over its states by their shares at 300 K. The free energies are those of the polymorphs' ranking, which adds the learned potential's harmonic vibrations and the orderings' entropy to DFT's energies. A relaxation settles a volume only roughly, so a ΔV within a chosen 0.5%, here 0.06 Å³/atom, is taken to leave the crossing unresolved.

| polymorph | volume (Å³/atom) | ΔV (Å³/atom) | ΔF at 300 K (meV/atom) | static ΔE (meV/atom) | crossing at 300 K (GPa) | static crossing (GPa) |
| --- | --- | --- | --- | --- | --- | --- |
| S492 | 12.075 | 0.000 | 0.00 | 0.00 | — | — |
| F1 | 13.304 | +1.229 | +24.87 | +26.13 | none | none |
| F2 | 13.689 | +1.614 | +27.10 | +29.33 | none | none |
| F3 | 13.966 | +1.891 | +27.21 | +30.18 | none | none |
| F2-16 | 13.309 | +1.234 | +28.51 | +29.70 | none | none |
| S168 | 13.498 | +1.423 | +30.47 | +35.76 | none | none |
| S232 | 13.526 | +1.451 | +31.84 | +36.65 | none | none |
| F1-16 | 13.551 | +1.476 | +32.49 | +32.97 | none | none |
| F3-16 | 13.524 | +1.449 | +34.49 | +36.40 | none | none |
| S339 | 13.942 | +1.867 | +35.29 | +44.57 | none | none |
| S559 | 12.958 | +0.883 | +59.55 | +68.56 | none | none |
| S411 | 12.218 | +0.143 | +60.54 | +63.12 | none | none |
| S488 | 13.239 | +1.164 | +65.12 | +76.85 | none | none |
| S533 | 13.265 | +1.190 | +65.79 | +77.71 | none | none |
| S580 | 13.210 | +1.135 | +66.76 | +79.06 | none | none |
| S609 | 13.551 | +1.476 | +67.93 | +80.57 | none | none |
| S659 | 13.373 | +1.298 | +67.93 | +81.18 | none | none |
| S639 | 13.777 | +1.702 | +68.65 | +81.79 | none | none |

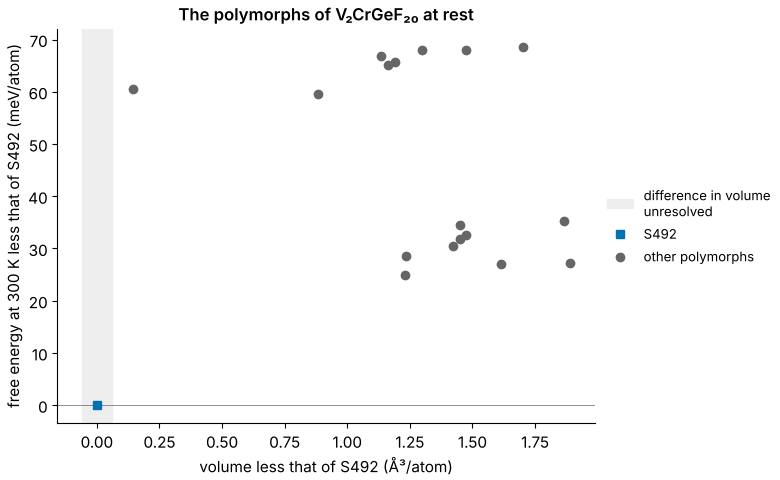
Each polymorph's free energy at 300 K against its static volume, both counted from those of S492. Pressure favours the points to the left.

First order neglects that two polymorphs may compress differently, so it holds only at a pressure that is small beside the bulk modulus. That of S492 is 19.4 GPa, and the order is followed to a fifth of it, 3.9 GPa. No polymorph that is more than 0.5% denser overtakes S492 at 300 K up to 3.9 GPa.

### How far to trust it

The thermal terms are the learned potential's and harmonic, which is poor for a polymorph with soft modes, and nothing here measures their error. The volumes are static ones at rest, so thermal expansion is left out. Only polymorphs that were calculated in DFT are compared, so a denser one that is high at rest would be missed, and so would decomposition into other compounds. The first-order comparison has no U, whose effect on that order wasn't calculated.
